# Fermi surface and conduction: BaTi12Zn4, polymorph F1

The bands are VASP's, in r²SCAN, with a Hubbard U where the polymorph has one.

BaTi12Zn4 is treated as an alloy, with no charges.

## Fermi surface and conduction of BaTi12Zn4 (F1)

The values are those of state F1-64, which stands for 98% of the polymorph at 300 K. The other orderings are left out.

The cell, in Å, is the one relaxed in r²SCAN+rVV10, with 34 atoms. Tensors are in its Cartesian frame.

```
   -4.0638     0.0000     0.0000
    0.0000     4.0646     0.0000
    2.0319    -2.0323   -38.6485
```

The density was found in r²SCAN without spin polarisation or U, in VASP, with plane waves to 500 eV on an 8×8×8 mesh. The levels were then calculated on a 16×16×16 mesh, at 621 distinct points, and BoltzTraP2's Fourier series carried them to a 125×125×15 one. The series was made smooth as if the cell were 22 Å long, since the dispersion along a longer one would fade between the calculated points. All that took 22445 s on 60 CPUs (AMD EPYC). These are the levels of the 8 bands that come nearest to the Fermi level, in eV from VASP's value of it, at the 120 points where one is nearest.

| k | Band 198 | Band 199 | Band 201 | Band 202 | Band 203 | Band 205 | Band 206 | Band 207 |
| --- | --- | --- | --- | --- | --- | --- | --- | --- |
| (0.062, 0.438, 0) | −0.298 | −0.271 | −0.104 | 0.000 | 0.056 | 0.081 | 0.121 | 0.140 |
| (−0.062, 0.438, 0) | −0.301 | −0.269 | −0.104 | 0.000 | 0.056 | 0.080 | 0.121 | 0.141 |
| (0.25, 0.312, 0.062) | −0.267 | −0.191 | −0.129 | −0.029 | 0.000 | 0.048 | 0.102 | 0.204 |
| (0.062, −0.438, 0.062) | −0.305 | −0.268 | −0.105 | 0.000 | 0.057 | 0.080 | 0.121 | 0.141 |
| (0.125, 0.375, 0.125) | −0.271 | −0.259 | 0.000 | 0.056 | 0.085 | 0.159 | 0.181 | 0.187 |
| (0.25, 0.062, 0) | −0.206 | −0.118 | 0.001 | 0.203 | 0.259 | 0.386 | 0.442 | 0.461 |
| (−0.375, 0.062, 0) | −0.269 | −0.256 | −0.001 | 0.106 | 0.140 | 0.180 | 0.234 | 0.248 |
| (0.5, 0.312, 0) | −0.225 | −0.214 | −0.162 | −0.152 | −0.149 | −0.127 | −0.023 | 0.001 |
| (0.25, 0.062, 0.062) | −0.192 | −0.120 | −0.001 | 0.203 | 0.258 | 0.386 | 0.441 | 0.467 |
| (0.375, 0.125, 0.062) | −0.275 | −0.257 | 0.001 | 0.055 | 0.085 | 0.161 | 0.176 | 0.187 |
| (0.312, 0.25, 0.062) | −0.271 | −0.189 | −0.129 | −0.029 | 0.001 | 0.047 | 0.102 | 0.204 |
| (0.5, 0.312, 0.062) | −0.225 | −0.215 | −0.162 | −0.152 | −0.149 | −0.127 | −0.023 | 0.001 |
| (0.062, 0.438, 0.062) | −0.295 | −0.272 | −0.104 | −0.001 | 0.055 | 0.082 | 0.121 | 0.139 |
| (0.5, −0.312, 0.062) | −0.225 | −0.214 | −0.162 | −0.152 | −0.149 | −0.127 | −0.023 | 0.001 |
| (0.438, −0.25, 0.062) | −0.287 | −0.252 | −0.220 | −0.160 | −0.150 | −0.072 | −0.041 | 0.001 |
| (0.375, 0.125, 0.125) | −0.274 | −0.258 | −0.001 | 0.057 | 0.085 | 0.160 | 0.177 | 0.187 |
| (0.312, 0.25, 0.125) | −0.271 | −0.189 | −0.132 | −0.027 | −0.001 | 0.048 | 0.102 | 0.204 |
| (0.25, 0.312, 0.125) | −0.267 | −0.191 | −0.132 | −0.027 | −0.001 | 0.048 | 0.103 | 0.203 |
| (0.062, 0.438, 0.125) | −0.292 | −0.274 | −0.104 | −0.001 | 0.055 | 0.082 | 0.121 | 0.139 |
| (0.062, −0.438, 0.125) | −0.307 | −0.267 | −0.105 | 0.001 | 0.057 | 0.080 | 0.121 | 0.142 |
| (0.5, −0.312, 0.125) | −0.225 | −0.214 | −0.162 | −0.153 | −0.149 | −0.127 | −0.023 | 0.001 |
| (0.438, −0.25, 0.125) | −0.287 | −0.251 | −0.220 | −0.160 | −0.148 | −0.075 | −0.036 | −0.001 |
| (0.125, 0.375, 0.188) | −0.271 | −0.259 | −0.001 | 0.058 | 0.084 | 0.158 | 0.181 | 0.187 |
| (0.062, −0.438, 0.188) | −0.309 | −0.267 | −0.105 | 0.001 | 0.057 | 0.079 | 0.121 | 0.142 |
| (0.312, 0.25, 0) | −0.270 | −0.189 | −0.127 | −0.031 | 0.002 | 0.047 | 0.102 | 0.204 |
| (−0.438, 0.25, 0) | −0.286 | −0.253 | −0.220 | −0.160 | −0.150 | −0.069 | −0.045 | 0.002 |
| (0.25, 0.312, 0) | −0.267 | −0.191 | −0.127 | −0.031 | 0.002 | 0.047 | 0.102 | 0.204 |
| (0.375, 0.438, 0) | −0.190 | −0.141 | −0.097 | −0.062 | −0.053 | −0.034 | 0.002 | 0.051 |
| (−0.375, 0.438, 0) | −0.176 | −0.152 | −0.098 | −0.066 | −0.051 | −0.039 | 0.002 | 0.051 |
| (0.125, 0.375, 0.062) | −0.272 | −0.258 | 0.002 | 0.054 | 0.085 | 0.161 | 0.181 | 0.187 |
| (0.375, 0.438, 0.062) | −0.191 | −0.141 | −0.097 | −0.061 | −0.054 | −0.034 | 0.002 | 0.051 |
| (−0.375, 0.438, 0.062) | −0.178 | −0.150 | −0.098 | −0.065 | −0.051 | −0.038 | 0.002 | 0.051 |
| (−0.375, −0.438, 0.062) | −0.188 | −0.142 | −0.097 | −0.063 | −0.053 | −0.035 | 0.002 | 0.051 |
| (0.125, 0.062, 0.125) | −0.036 | −0.002 | 0.071 | 0.084 | 0.154 | 0.509 | 0.529 | 0.536 |
| (−0.375, 0.438, 0.125) | −0.180 | −0.148 | −0.098 | −0.065 | −0.052 | −0.037 | 0.002 | 0.051 |
| (0.188, −0.438, 0.125) | −0.297 | −0.280 | −0.259 | −0.129 | −0.068 | −0.002 | 0.007 | 0.086 |
| (−0.375, −0.438, 0.125) | −0.186 | −0.144 | −0.097 | −0.063 | −0.052 | −0.035 | 0.002 | 0.051 |
| (0.125, 0.062, 0.188) | −0.034 | −0.002 | 0.071 | 0.085 | 0.155 | 0.509 | 0.531 | 0.536 |
| (0.312, 0.25, 0.188) | −0.271 | −0.189 | −0.133 | −0.026 | −0.002 | 0.048 | 0.102 | 0.204 |
| (0.25, 0.312, 0.188) | −0.267 | −0.191 | −0.133 | −0.026 | −0.002 | 0.048 | 0.103 | 0.203 |
| (0.062, 0.438, 0.188) | −0.289 | −0.276 | −0.104 | −0.002 | 0.055 | 0.083 | 0.121 | 0.138 |
| (−0.375, 0.438, 0.188) | −0.183 | −0.146 | −0.097 | −0.064 | −0.052 | −0.036 | 0.002 | 0.051 |
| (0.125, 0.062, 0.25) | −0.032 | −0.002 | 0.071 | 0.085 | 0.156 | 0.509 | 0.532 | 0.536 |
| (0.125, 0.375, 0.25) | −0.271 | −0.259 | −0.002 | 0.058 | 0.084 | 0.158 | 0.181 | 0.187 |
| (0.062, 0.438, 0.25) | −0.288 | −0.277 | −0.104 | −0.002 | 0.054 | 0.083 | 0.121 | 0.138 |
| (0.125, 0.062, 0.312) | −0.030 | −0.002 | 0.071 | 0.085 | 0.156 | 0.509 | 0.533 | 0.535 |
| (0.125, 0.062, 0.375) | −0.030 | −0.002 | 0.071 | 0.085 | 0.156 | 0.509 | 0.534 | 0.535 |
| (0.125, 0.062, 0) | −0.042 | −0.003 | 0.072 | 0.084 | 0.153 | 0.509 | 0.528 | 0.536 |
| (−0.125, 0.062, 0) | −0.043 | −0.003 | 0.072 | 0.084 | 0.153 | 0.509 | 0.527 | 0.535 |
| (0.125, 0.062, 0.062) | −0.039 | −0.003 | 0.072 | 0.084 | 0.153 | 0.509 | 0.528 | 0.536 |
| (−0.375, 0.062, 0.062) | −0.270 | −0.255 | 0.003 | 0.103 | 0.140 | 0.179 | 0.233 | 0.247 |
| (−0.438, 0.25, 0.062) | −0.286 | −0.253 | −0.220 | −0.160 | −0.151 | −0.067 | −0.048 | 0.003 |
| (0.188, 0.5, 0.062) | −0.379 | −0.363 | −0.278 | −0.187 | −0.096 | 0.003 | 0.028 | 0.048 |
| (−0.438, −0.25, 0.062) | −0.287 | −0.250 | −0.220 | −0.160 | −0.147 | −0.078 | −0.031 | −0.003 |
| (0.062, 0.125, 0.125) | −0.036 | −0.003 | 0.072 | 0.086 | 0.154 | 0.511 | 0.526 | 0.534 |
| (0.5, 0.188, 0.125) | −0.385 | −0.385 | −0.289 | −0.162 | −0.072 | 0.003 | 0.025 | 0.033 |
| (0.188, 0.5, 0.125) | −0.379 | −0.363 | −0.278 | −0.187 | −0.096 | 0.003 | 0.028 | 0.048 |
| (−0.375, 0, 0.188) | −0.258 | −0.256 | −0.003 | 0.121 | 0.154 | 0.170 | 0.220 | 0.282 |
| (0.062, 0.125, 0.188) | −0.034 | −0.003 | 0.072 | 0.086 | 0.154 | 0.511 | 0.527 | 0.533 |
| (0.375, 0.125, 0.188) | −0.273 | −0.259 | −0.003 | 0.059 | 0.084 | 0.159 | 0.177 | 0.186 |
| (0.062, 0.125, 0.25) | −0.032 | −0.003 | 0.072 | 0.086 | 0.155 | 0.511 | 0.527 | 0.533 |
| (0.375, 0.125, 0.25) | −0.272 | −0.260 | −0.003 | 0.059 | 0.084 | 0.158 | 0.177 | 0.186 |
| (0.062, 0.125, 0.312) | −0.030 | −0.003 | 0.071 | 0.086 | 0.156 | 0.511 | 0.527 | 0.533 |
| (0.062, 0.125, 0.375) | −0.029 | −0.003 | 0.071 | 0.086 | 0.156 | 0.511 | 0.528 | 0.532 |
| (−0.25, 0.062, 0) | −0.221 | −0.117 | 0.004 | 0.203 | 0.259 | 0.386 | 0.443 | 0.456 |
| (0.062, 0.125, 0) | −0.041 | −0.004 | 0.073 | 0.086 | 0.153 | 0.510 | 0.525 | 0.534 |
| (0.375, 0.125, 0) | −0.277 | −0.256 | 0.004 | 0.052 | 0.086 | 0.163 | 0.176 | 0.187 |
| (−0.062, 0.125, 0) | −0.043 | −0.004 | 0.073 | 0.086 | 0.152 | 0.510 | 0.525 | 0.534 |
| (0.312, 0.312, 0) | −0.263 | −0.206 | −0.132 | −0.106 | −0.080 | −0.004 | 0.037 | 0.087 |
| (−0.312, 0.312, 0) | −0.263 | −0.206 | −0.132 | −0.105 | −0.082 | −0.004 | 0.037 | 0.087 |
| (−0.312, 0.375, 0) | −0.268 | −0.263 | −0.172 | −0.139 | −0.105 | −0.004 | 0.035 | 0.074 |
| (0.188, 0.5, 0) | −0.379 | −0.363 | −0.278 | −0.187 | −0.096 | 0.004 | 0.027 | 0.048 |
| (0.062, 0.125, 0.062) | −0.039 | −0.004 | 0.072 | 0.086 | 0.153 | 0.510 | 0.526 | 0.534 |
| (0.5, 0.188, 0.062) | −0.385 | −0.384 | −0.289 | −0.162 | −0.072 | 0.004 | 0.023 | 0.035 |
| (0.312, 0.312, 0.062) | −0.262 | −0.206 | −0.132 | −0.106 | −0.079 | −0.004 | 0.038 | 0.087 |
| (−0.312, 0.312, 0.062) | −0.263 | −0.206 | −0.132 | −0.105 | −0.082 | −0.004 | 0.037 | 0.087 |
| (−0.312, 0.375, 0.062) | −0.270 | −0.261 | −0.172 | −0.139 | −0.105 | −0.004 | 0.035 | 0.073 |
| (−0.188, 0.5, 0.062) | −0.379 | −0.363 | −0.278 | −0.187 | −0.096 | 0.004 | 0.027 | 0.049 |
| (−0.312, −0.312, 0.062) | −0.263 | −0.206 | −0.132 | −0.106 | −0.081 | −0.004 | 0.037 | 0.087 |
| (−0.25, −0.312, 0.062) | −0.266 | −0.190 | −0.124 | −0.033 | 0.004 | 0.047 | 0.102 | 0.204 |
| (−0.312, −0.25, 0.062) | −0.270 | −0.189 | −0.124 | −0.033 | 0.004 | 0.046 | 0.102 | 0.204 |
| (0.25, 0.062, 0.125) | −0.179 | −0.122 | −0.004 | 0.204 | 0.258 | 0.386 | 0.441 | 0.472 |
| (0.312, 0.312, 0.125) | −0.262 | −0.206 | −0.132 | −0.106 | −0.079 | −0.004 | 0.038 | 0.087 |
| (−0.312, 0.312, 0.125) | −0.263 | −0.206 | −0.132 | −0.105 | −0.081 | −0.004 | 0.037 | 0.087 |
| (−0.312, −0.312, 0.125) | −0.263 | −0.206 | −0.132 | −0.106 | −0.081 | −0.004 | 0.037 | 0.087 |
| (0.312, 0.312, 0.188) | −0.262 | −0.206 | −0.132 | −0.106 | −0.079 | −0.004 | 0.038 | 0.087 |
| (0.062, 0.375, 0.188) | −0.259 | −0.257 | −0.004 | 0.094 | 0.137 | 0.180 | 0.220 | 0.237 |
| (0.062, 0.375, 0.25) | −0.259 | −0.257 | −0.004 | 0.094 | 0.137 | 0.180 | 0.221 | 0.236 |
| (0.062, 0.062, 0) | 0.005 | 0.023 | 0.059 | 0.069 | 0.150 | 0.502 | 0.587 | 0.629 |
| (−0.062, 0.062, 0) | 0.005 | 0.023 | 0.059 | 0.069 | 0.150 | 0.502 | 0.587 | 0.629 |
| (0.125, 0.375, 0) | −0.272 | −0.258 | 0.005 | 0.052 | 0.086 | 0.163 | 0.181 | 0.188 |
| (0.062, 0.062, 0.062) | 0.005 | 0.023 | 0.059 | 0.069 | 0.150 | 0.502 | 0.587 | 0.630 |
| (−0.25, 0.062, 0.062) | −0.236 | −0.117 | 0.005 | 0.202 | 0.259 | 0.386 | 0.444 | 0.453 |
| (0.062, 0.375, 0.062) | −0.260 | −0.256 | −0.005 | 0.093 | 0.139 | 0.180 | 0.218 | 0.240 |
| (0.438, 0.375, 0.062) | −0.187 | −0.145 | −0.098 | −0.061 | −0.054 | −0.030 | 0.005 | 0.049 |
| (0.188, −0.438, 0.062) | −0.297 | −0.280 | −0.259 | −0.129 | −0.067 | −0.005 | 0.010 | 0.083 |
| (0.062, −0.25, 0.062) | −0.237 | −0.108 | −0.005 | 0.200 | 0.260 | 0.382 | 0.457 | 0.478 |
| (−0.375, 0, 0.125) | −0.259 | −0.256 | −0.005 | 0.123 | 0.154 | 0.170 | 0.220 | 0.281 |
| (0.062, 0.062, 0.125) | 0.005 | 0.022 | 0.059 | 0.069 | 0.151 | 0.502 | 0.586 | 0.631 |
| (−0.375, 0.062, 0.125) | −0.270 | −0.255 | 0.005 | 0.102 | 0.140 | 0.178 | 0.233 | 0.247 |
| (0.062, 0.375, 0.125) | −0.259 | −0.257 | −0.005 | 0.093 | 0.138 | 0.180 | 0.219 | 0.238 |
| (−0.312, 0.375, 0.125) | −0.271 | −0.259 | −0.172 | −0.139 | −0.106 | −0.005 | 0.035 | 0.072 |
| (0.438, 0.125, 0) | −0.337 | −0.298 | −0.164 | −0.072 | −0.006 | 0.061 | 0.092 | 0.108 |
| (−0.438, 0.125, 0) | −0.340 | −0.298 | −0.164 | −0.072 | −0.006 | 0.057 | 0.091 | 0.112 |
| (0.5, 0.188, 0) | −0.385 | −0.384 | −0.289 | −0.162 | −0.071 | 0.006 | 0.020 | 0.036 |
| (−0.188, 0.188, 0) | −0.143 | −0.128 | 0.006 | 0.138 | 0.203 | 0.359 | 0.421 | 0.455 |
| (0.438, 0.25, 0) | −0.287 | −0.250 | −0.220 | −0.161 | −0.145 | −0.081 | −0.027 | −0.006 |
| (−0.062, 0.25, 0) | −0.221 | −0.109 | −0.006 | 0.200 | 0.259 | 0.381 | 0.455 | 0.478 |
| (−0.375, 0.312, 0) | −0.272 | −0.260 | −0.172 | −0.140 | −0.106 | −0.006 | 0.033 | 0.078 |
| (0.062, 0.375, 0) | −0.260 | −0.256 | −0.006 | 0.093 | 0.140 | 0.180 | 0.216 | 0.241 |
| (0.438, 0.375, 0) | −0.186 | −0.145 | −0.098 | −0.061 | −0.054 | −0.031 | 0.006 | 0.049 |
| (−0.438, 0.375, 0) | −0.176 | −0.149 | −0.098 | −0.063 | −0.049 | −0.042 | 0.006 | 0.050 |
| (−0.062, 0.375, 0) | −0.260 | −0.256 | −0.006 | 0.092 | 0.140 | 0.180 | 0.215 | 0.242 |
| (0.438, 0.125, 0.062) | −0.336 | −0.298 | −0.163 | −0.072 | −0.006 | 0.063 | 0.093 | 0.105 |
| (−0.188, 0.188, 0.062) | −0.143 | −0.128 | 0.006 | 0.139 | 0.203 | 0.360 | 0.421 | 0.453 |
| (0.438, −0.375, 0.062) | −0.177 | −0.149 | −0.098 | −0.063 | −0.049 | −0.040 | 0.006 | 0.050 |
| (−0.438, −0.375, 0.062) | −0.185 | −0.145 | −0.098 | −0.061 | −0.053 | −0.032 | 0.006 | 0.049 |
| (−0.312, −0.375, 0.062) | −0.273 | −0.255 | −0.171 | −0.138 | −0.107 | −0.006 | 0.034 | 0.070 |
| (0.375, −0.312, 0.062) | −0.273 | −0.258 | −0.172 | −0.140 | −0.106 | −0.006 | 0.034 | 0.077 |
| (0.375, −0.125, 0.062) | −0.278 | −0.254 | 0.006 | 0.049 | 0.086 | 0.165 | 0.176 | 0.187 |

For the density VASP printed:

```
       N       E                     dE             d eps       ncg     rms          rms(c)
DAV:   1    -0.560466644498E+03   -0.56047E+03   -0.15262E+02126105   0.486E+01    0.463E+01
DAV:   2    -0.857955758068E+03   -0.29749E+03   -0.20424E+03135435   0.177E+02    0.710E+01
DAV:   3    -0.567536929712E+03    0.29042E+03   -0.25124E+02143610   0.883E+01    0.513E+01
DAV:   4    -0.517625014951E+03    0.49912E+02   -0.18801E+02146475   0.528E+01    0.304E+01
DAV:   5    -0.498187266513E+03    0.19438E+02   -0.68010E+01140925   0.220E+01    0.209E+01
DAV:   6    -0.496121099624E+03    0.20662E+01   -0.21173E+01145365   0.161E+01    0.176E+01
DAV:   7    -0.494604237098E+03    0.15169E+01   -0.15622E+01137535   0.145E+01    0.149E+01
DAV:   8    -0.492225742723E+03    0.23785E+01   -0.22834E+01136890   0.135E+01    0.869E+00
DAV:   9    -0.491794057024E+03    0.43169E+00   -0.16417E+01139515   0.124E+01    0.304E+00
DAV:  10    -0.492374061906E+03   -0.58000E+00   -0.55527E+00138105   0.861E+00    0.238E+00
DAV:  11    -0.492575700364E+03   -0.20164E+00   -0.17638E+00136770   0.448E+00    0.235E+00
DAV:  12    -0.492686583982E+03   -0.11088E+00   -0.82456E-01140505   0.314E+00    0.254E+00
DAV:  13    -0.492620931341E+03    0.65653E-01   -0.62621E-01137730   0.277E+00    0.116E+00
DAV:  14    -0.492661401774E+03   -0.40470E-01   -0.61268E-01137925   0.260E+00    0.976E-01
DAV:  15    -0.492675227433E+03   -0.13826E-01   -0.31063E-01136845   0.248E+00    0.627E-01
DAV:  16    -0.492695307749E+03   -0.20080E-01   -0.16149E-01135360   0.133E+00    0.872E-01
DAV:  17    -0.492697910146E+03   -0.26024E-02   -0.73517E-02143805   0.905E-01    0.747E-01
DAV:  18    -0.492692162053E+03    0.57481E-02   -0.56266E-02131595   0.882E-01    0.219E-01
DAV:  19    -0.492696077230E+03   -0.39152E-02   -0.39083E-02140220   0.567E-01    0.219E-01
DAV:  20    -0.492697600106E+03   -0.15229E-02   -0.18629E-02122535   0.398E-01    0.183E-01
DAV:  21    -0.492698441733E+03   -0.84163E-03   -0.96559E-03 80040   0.185E-01    0.168E-01
DAV:  22    -0.492698580959E+03   -0.13923E-03   -0.57725E-03 86355   0.198E-01    0.828E-02
DAV:  23    -0.492698863916E+03   -0.28296E-03   -0.37277E-03 88470   0.170E-01    0.343E-02
DAV:  24    -0.492699047784E+03   -0.18387E-03   -0.18627E-03 76890   0.152E-01    0.478E-02
DAV:  25    -0.492699124433E+03   -0.76648E-04   -0.89748E-04 70875   0.761E-02    0.413E-02
DAV:  26    -0.492699140751E+03   -0.16319E-04   -0.64857E-04 71355   0.878E-02    0.140E-02
DAV:  27    -0.492699173355E+03   -0.32603E-04   -0.28919E-04 69960   0.628E-02    0.914E-03
DAV:  28    -0.492699192099E+03   -0.18745E-04   -0.16329E-04 69075   0.521E-02    0.145E-02
DAV:  29    -0.492699199002E+03   -0.69023E-05   -0.91778E-05 67590   0.451E-02    0.794E-03
DAV:  30    -0.492699202842E+03   -0.38399E-05   -0.55258E-05 65655   0.329E-02
   1 F= -.49269920E+03 E0= -.49260586E+03  d E =-.186694E+00
```

### The Fermi surface

Counting the electrons on the fine mesh at 300 K puts the Fermi level −3 meV from VASP's. The sheets are:

| Band | Share of the zone filled | States per eV and cell | Speed (10⁶ m/s) | Width (eV) |
| --- | --- | --- | --- | --- |
| 197 | 0.998 | 0.169 | 0.096 | 0.35 |
| 198 | 0.961 | 1.49 | 0.091 | 0.41 |
| 199 | 0.928 | 2.49 | 0.080 | 0.44 |
| 200 | 0.861 | 4.43 | 0.098 | 0.45 |
| 201 | 0.727 | 5.73 | 0.14 | 0.42 |
| 202 | 0.429 | 4.11 | 0.16 | 0.45 |
| 203 | 0.363 | 4.28 | 0.16 | 0.43 |
| 204 | 0.302 | 3.75 | 0.17 | 0.64 |
| 205 | 0.223 | 4.87 | 0.13 | 0.66 |
| 206 | 0.130 | 3.80 | 0.14 | 0.77 |
| 207 | 0.066 | 2.93 | 0.12 | 0.70 |
| 208 | 0.010 | 0.710 | 0.099 | 0.79 |

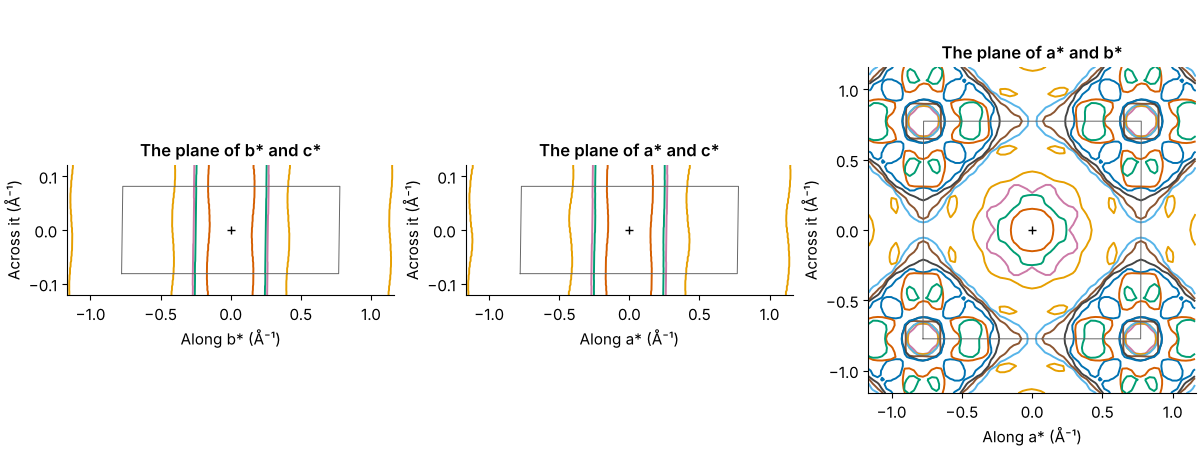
The Fermi surface of BaTi12Zn4 (F1), cut by three planes through Γ, which the cross marks. The grey outline is one cell of the reciprocal lattice, whose a*, b* and c* lie along the Cartesian directions (−1.00, 0.00, −0.05), (0.00, 1.00, −0.05) and (0.00, 0.00, −1.00). A long, thin plane is stretched, so its two axes have different scales. Colours tell neighbouring bands apart, and repeat.

### Conduction

With one time τ between collisions, σ/τ = e² ∑ vv (−∂f/∂E) over a unit volume. At 300 K, in 10¹⁹ S/(m s), it is:

```
    8.977     0.000     0.000
    0.000     8.898     0.000
    0.000     0.000     0.415
```

Each principal value gives a plasma energy ħ√(σ/τε₀). With one free path λ instead, σ/λ is the same sum with each term over its speed. In 10¹⁴ S/m² it is:

```
    5.749     0.000     0.000
    0.000     5.694     0.000
    0.000     0.000     0.334
```

12 bands cross the Fermi level, with 1.1 states per eV and atom and a root mean square speed of 0.14×10⁶ m/s. The unscreened plasma energies along the principal axes are 0.45, 2.1 and 2.1 eV. The product of the resistivity and the free path is 25×10⁻¹⁶ Ω m², the inverse of the mean σ/λ, which is for grains side by side.

| T (K) | Fermi level (meV) | States per eV and atom | σ/τ (S/(m s)) | σ/τ on the coarser mesh | S (μV/K) | S on the coarser mesh |
| --- | --- | --- | --- | --- | --- | --- |
| 300 | −3 | 1.14 | 6.10×10¹⁹ | 5.63×10¹⁹ | +1.5 | +0.6 |
| 600 | −2 | 1.13 | 6.24×10¹⁹ | 5.53×10¹⁹ | −13.4 | −11.6 |
| 900 | −2 | 1.11 | 6.32×10¹⁹ | 5.41×10¹⁹ | −20.5 | −19.4 |

### Limits

With the bands that adjoin them, those at the Fermi level span at least 2.9 eV. A large cell folds its bands, so one band's width doesn't show that the electrons are localised. The crystal conducts over twenty times worse along (0.00, 0.00, 1.00) than across it, so band transport hardly applies that way. Two bands touch within 0.1 eV of the Fermi level. The Fourier series rounds that crossing, which tends to make the density of states too high and the speeds too low. A mesh twice as coarse, on the same density, changes the mean σ/τ by 8%, and a Fourier series smooths the places where bands cross. Spin–orbit coupling is left out. The time between collisions wasn't calculated, since that needs the coupling to phonons, so no resistivity is predicted. One time for all carriers often gives a metal's Seebeck coefficient the wrong sign.
